# Growing a film: the amorphous limit and substrates: Ag4B2OF8, polymorph S38

The nominal charges in Ag4B2OF8 are Ag +1, B +3, O -2 and F -1.

Five copies of S1, of 120 atoms each, were melted in the learned potential at 1600 K, which is superheated and no melting point, and held there for 8 ps. Each liquid was relaxed as it stood, and also cooled from 1200 to 320 K at 27.5 K/ps and then relaxed.

To melt it, the crystal was expanded and heated in steps. The slowest element's mean square displacement in each step, as the median of the five, and then in each held liquid over its second half:
```
1200 K  3.23 Å²
1600 K  5.63 Å²
in the liquids: 5.1 6.2 5.9 11.6 6.1 Å²
```

Energies in meV/atom at 0 K. Strongest Bragg peak (S1 has 0.40; above 0.5 not counted as a glass, a test that a recrystallised sample would pass here). Share of the nominal anions bonded to another one.
```
melt  quench   E - E(S1)  V/V(S1)  Bragg peak  paired anions
   1  at once      +64.9     1.10        0.12           0.00
   2  at once      +54.6     1.11        0.14           0.00
   3  at once      +59.8     1.10        0.13           0.00
   4  at once      +45.8     1.12        0.12           0.00
   5  at once      +55.3     1.10        0.14           0.00
   1  cooled       +44.8     1.11        0.22           0.00
   2  cooled       +49.2     1.15        0.17           0.00
   3  cooled       +54.8     1.16        0.12           0.00
   4  cooled       +47.0     1.13        0.12           0.00
   5  cooled       +45.0     1.11        0.11           0.00
at once: 5 glasses, lowest +45.8, mean +56.1, standard deviation 7.1
cooled: 5 glasses, lowest +44.8, mean +48.2, standard deviation 4.1
```

The samples are small and were cooled in picoseconds, so a real amorphous film would lie lower, and the limit is an upper bound. The standard deviation is between melts, and leaves out the error of the potential. Only lattices were compared, with nothing calculated of the interface or of reactions at it. Matches in large cells often arise by chance.

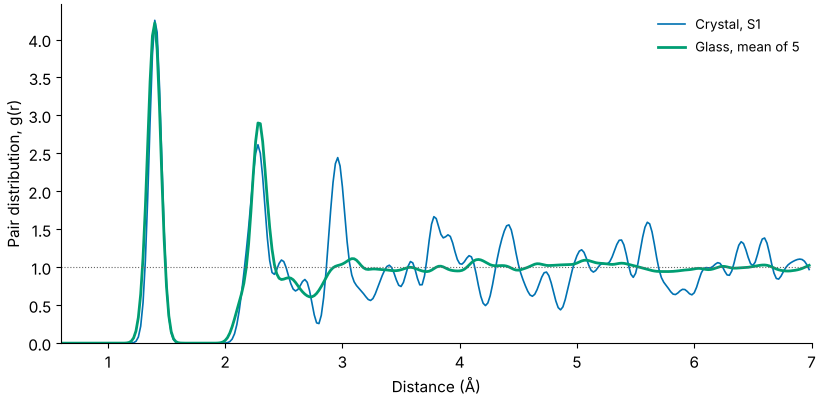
The pair distribution of all atoms in S1 and in the cooled glasses, broadened by 0.05 Å.

Each close polymorph's matches follow. Planes are indexed in the conventional cell on the first line, and a positive strain stretches the film.

```
S38: P1, a b c 6.671 6.678 9.382, angles 95.9 96.7 116.1, from DFT
substrate  face        film plane  cells, film:substrate  area (Å²)  film's strains (%)
MgO        (0 0 1)     (0 1 0)                       1:7       61.3  +0.65 -1.94
substrates that match: 1 of 29
```

```
S1: P2_1/m, a b c 4.355 7.324 11.746, angles 90.0 91.2 90.0, from DFT
substrate  face        film plane  cells, film:substrate  area (Å²)  film's strains (%)
ZnO        (0 0 0 1)   (0 0 1)                       2:7       63.3  +1.08 -1.86
Au         (1 1 1)     (0 0 1)                       2:9       65.6  +2.92 -0.07
InP        (1 1 1)     (1 0 -1)                      1:6       90.0  +0.38 -1.56
BaF2       (1 1 0)     (0 1 2)                       1:3       80.6  +0.36 -1.71
Pt         (1 1 1)     (1 0 -1)                     1:14       93.6  +2.33 +0.36
MgO        (0 0 1)     (0 1 0)                      2:12      105.2  +2.63 +0.18
substrates that match: 6 of 29
```

```
S3: P2_1/m, a b c 4.420 7.369 23.228, angles 90.0 90.5 90.0, from DFT
substrate  face        film plane  cells, film:substrate  area (Å²)  film's strains (%)
BaF2       (1 1 1)     (0 0 1)                       1:2       32.9  +2.48 -1.37
Cu         (1 1 1)     (0 0 1)                       1:6       32.9  +2.50 -1.34
Au         (1 1 1)     (0 0 1)                       2:9       65.6  +2.29 -1.55
substrates that match: 3 of 29
```

```
S2: P2_1, a b c 8.787 7.318 12.493, angles 90.0 110.0 90.0, from DFT
substrate  face        film plane  cells, film:substrate  area (Å²)  film's strains (%)
InP        (1 1 1)     (1 0 0)                       1:6       90.0  -0.04 -1.49
Pt         (1 1 1)     (1 0 -1)                     1:14       93.6  +1.27 +0.43
substrates that match: 2 of 29
```

```
S5: Pm, a b c 4.400 7.331 23.486, angles 90.0 90.2 90.0, from DFT
substrate  face        film plane  cells, film:substrate  area (Å²)  film's strains (%)
Au         (1 1 1)     (0 0 1)                       2:9       65.6  +2.83 -1.09
ZnO        (0 0 0 1)   (0 0 1)                       2:7       63.3  +0.98 -2.86
BaF2       (1 1 0)     (0 1 1)                       1:4      107.5  +0.28 -0.94
Cu         (1 1 1)     (0 1 1)                      1:20      109.8  +2.35 -0.90
substrates that match: 4 of 29
```

```
S4: P2_1/m, a b c 4.513 7.452 11.259, angles 90.0 90.2 90.0, from DFT
substrate  face        film plane  cells, film:substrate  area (Å²)  film's strains (%)
KCl        (0 0 1)     (0 1 1)                       1:3       58.2  -2.05 -2.44
TiO2       (0 0 1)     (0 1 1)                       1:3       63.0  +1.89 +1.48
MgF2       (0 0 1)     (0 1 1)                       1:3       63.3  +2.16 +1.75
CdTe       (0 0 1)     (0 1 1)                       1:3       63.8  +2.56 +2.14
KBr        (0 0 1)     (0 1 1)                       1:3       64.1  +2.77 +2.36
LiNbO3     (0 0 0 1)   (0 0 1)                       2:3       68.0  +2.97 -1.84
substrates that match: 8 of 29, the first 6 shown
```

```
S7: P-1, a b c 4.429 7.219 23.947, angles 90.0 88.2 89.9, from DFT
substrate  face        film plane  cells, film:substrate  area (Å²)  film's strains (%)
Cu         (1 1 1)     (0 1 1)                      1:20      109.8  +1.43 -2.22
BaF2       (1 1 0)     (0 1 1)                       1:4      107.5  +0.00 -2.88
substrates that match: 2 of 29
```

```
S6: Cm, a b c 46.751 7.422 4.371, angles 90.0 90.5 90.0, from DFT
substrate  face        film plane  cells, film:substrate  area (Å²)  film's strains (%)
BaF2       (1 1 1)     (1 0 0)                       1:2       32.9  +1.75 -0.25
Cu         (1 1 1)     (1 0 0)                       1:6       32.9  +1.77 -0.22
Au         (1 1 1)     (1 0 0)                       2:9       65.6  +1.56 -0.43
ZnO        (0 0 0 1)   (1 0 0)                       2:7       63.3  -0.26 -2.21
KCl        (0 0 1)     (3 1 0)                       1:6      116.5  +2.23 +0.67
substrates that match: 5 of 29
```

```
S8: Cm, a b c 22.814 14.855 4.463, angles 90.0 90.9 90.0, from DFT
substrate  face        film plane  cells, film:substrate  area (Å²)  film's strains (%)
Cu         (1 1 1)     (1 0 0)                      1:12       65.9  +1.70 -2.28
BaF2       (1 1 1)     (1 0 0)                       1:4       65.8  +1.67 -2.31
TiO2       (0 0 1)     (1 1 0)                       1:3       63.0  +2.91 +0.79
LiF        (0 0 1)     (1 1 0)                      2:15      118.6  -0.15 -2.21
substrates that match: 4 of 29
```

```
S15: P2_1/m, a b c 4.518 7.400 11.521, angles 90.0 93.0 90.0, from DFT
substrate  face        film plane  cells, film:substrate  area (Å²)  film's strains (%)
MgF2       (0 0 1)     (0 1 2)                       1:4       84.5  +2.34 -2.56
CdTe       (0 0 1)     (0 1 2)                       1:4       85.1  +2.73 -2.19
InP        (1 1 1)     (1 0 -1)                      1:6       90.0  +2.75 -2.57
TiO2       (0 0 1)     (0 1 2)                       1:4       84.0  +2.06 -2.82
KBr        (0 0 1)     (0 1 2)                       1:4       85.5  +2.94 -1.99
Cu         (1 1 1)     (0 1 0)                      2:19      104.3  +2.12 -1.76
substrates that match: 8 of 29, the first 6 shown
```

```
S189: P2_13, a b c 9.172 9.172 9.172, angles 90.0 90.0 90.0, from DFT
substrate  face        film plane  cells, film:substrate  area (Å²)  film's strains (%)
TiO2       (0 0 1)     (1 0 0)                       1:4       84.0  -0.07 -0.07
MgF2       (0 0 1)     (1 0 0)                       1:4       84.5  +0.20 +0.20
CdTe       (0 0 1)     (1 0 0)                       1:4       85.1  +0.58 +0.58
KBr        (0 0 1)     (1 0 0)                       1:4       85.5  +0.79 +0.79
InP        (0 0 1)     (1 0 0)                       1:5       86.6  +1.48 +1.48
MgO        (0 0 1)     (1 0 0)                      1:10       87.6  +2.07 +2.07
substrates that match: 10 of 29, the first 6 shown
```

Those substrates' conventional cells, in Å, as relaxed in r²SCAN+rVV10:
```
MgO      Fm-3m     4.187 4.187 4.187
ZnO      P6_3mc    3.231 3.231 5.201
Au       Fm-3m     4.103 4.103 4.103
InP      F-43m     5.887 5.887 5.887
BaF2     Fm-3m     6.166 6.166 6.166
Pt       Fm-3m     3.929 3.929 3.929
Cu       Fm-3m     3.561 3.561 3.561
KCl      Fm-3m     6.230 6.230 6.230
TiO2     P4_2/mnm  4.583 4.583 2.951
MgF2     P4_2/mnm  4.595 4.595 3.030
CdTe     F-43m     6.523 6.523 6.523
KBr      Fm-3m     6.537 6.537 6.537
LiNbO3   R3c       5.115 5.115 13.844
LiF      Fm-3m     3.977 3.977 3.977
```
